# Isotope shifts of the vibrations: LiInAgAuI6, polymorph F1

The nominal charges in LiInAgAuI6 are Li +1, In +3, Ag +1, Au +1 and I -1.

## Ordering F1-1 (P1)

It stands for 69% of the polymorph at 300 K. Its modes are its own, so what follows isn't averaged with other orderings.

The modes are from r²SCAN+rVV10, in our DFT code.

Changing an isotope changes the masses and leaves the force constants alone, so the shifts show which atoms each line belongs to. The dynamical matrix was built again from the force constants that were calculated for the vibrations at Γ, with each of the elements below in turn given another mass, and modes were paired by the overlap of their eigenvectors. A star marks a pair whose squared overlap is under 0.7, where the new mass mixes neighbouring modes and the shift means little. The masses are physical constants.

| Element | Usual mass (amu) | Substituted mass (amu) |
| --- | --- | --- |
| Li | 6.940 | 6.015 |
| Ag | 107.868 | 108.905 |

| cm⁻¹ | Symmetry | Li's share (%), and shift with ⁶Li (cm⁻¹) | Ag's share (%), and shift with ¹⁰⁹Ag (cm⁻¹) |
| --- | --- | --- | --- |
| 17.7 | A | 1, 0.01 | 11, -0.01 |
| 18.9 | A | 1, 0.01 | 6, -0.01 |
| 22.9 | A | 0, 0.01 | 11, -0.01 |
| 24.5 | A | 1, 0.01 | 13, -0.02 |
| 28.5 | A | 0, 0.01 | 7, -0.01 |
| 30.2 | A | 0, 0.00 | 4, -0.01 |
| 30.3 | A | 1, 0.01 | 18, -0.03 |
| 32.2 | A | 1, 0.02 | 4, -0.01 |
| 33.7 | A | 1, 0.03 | 4, -0.01 |
| 35.4 | A | 0, 0.00 | 11, -0.02 |
| 38.4 | A | 1, 0.02 | 27, -0.05 |
| 39.4 | A | 0, 0.01 | 22, -0.04 |
| 40.9 | A | 0, 0.00 | 24, -0.05 |
| 41.4 | A | 0, 0.00 | 5, -0.01 |
| 44.1 | A | 0, 0.01 | 19, -0.04 |
| 44.6 | A | 1, 0.02 | 11, -0.02 |
| 46.6 | A | 0, 0.01 | 8, -0.02 |
| 47.8 | A | 0, 0.01 | 12, -0.03 |
| 48.4 | A | 1, 0.03 | 10, -0.02 |
| 50.9 | A | 1, 0.04 | 9, -0.02 |
| 51.8 | A | 1, 0.02 | 2, -0.01 |
| 53.2 | A | 1, 0.04 | 6, -0.02 |
| 54.2 | A | 1, 0.02 | 9, -0.02 |
| 55.3 | A | 1, 0.02 | 4, -0.01 |
| 57.3 | A | 1, 0.05 | 2, 0.00 |
| 58.4 | A | 0, 0.01 | 1, 0.00 |
| 59.9 | A | 1, 0.04 | 3, -0.01 |
| 60.5 | A | 1, 0.05 | 1, 0.00 |
| 62.3 | A | 2, 0.08 | 3, -0.01 |
| 71.8 | A | 0, 0.00 | 25, -0.09 |
| 72.5 | A | 0, 0.01 | 10, -0.03 |
| 78.0 | A | 0, 0.00 | 16, -0.06 |
| 79.8 | A | 0, 0.01 | 27, -0.10 |
| 87.2 | A | 0, 0.01 | 26, -0.11 |
| 88.7 | A | 0, 0.01 | 32, -0.14 |
| 93.3 | A | 0, 0.01 | 31, -0.14 |
| 96.0 | A | 0, 0.00 | 26, -0.12 |
| 114.9 | A | 0, 0.00 | 48, -0.26 |
| 120.0 | A | 0, 0.00 | 52, -0.29 |
| 132.0 | A | 0, 0.01 | 0, 0.00 |
| 133.2 | A | 0, 0.00 | 0, 0.00 |
| 149.0 | A | 0, 0.02 | 3, -0.02 |
| 151.0 | A | 0, 0.00 | 7, -0.05 |
| 169.7 | A | 1, 0.07 | 0, 0.00 |
| 171.5 | A | 1, 0.08 | 0, 0.00 |
| 176.7 | A | 0, 0.04 | 0, 0.00 |
| 182.7 | A | 0, 0.01 | 0, 0.00 |
| 187.5 | A | 1, 0.15 | 0, 0.00 |
| 190.1 | A | 1, 0.06 | 0, 0.00 |
| 195.0 | A | 2, 0.23 | 1, -0.01 |
| 195.3 | A | 0, 0.05 | 2, -0.01 |
| 234.2 | A | 92, 16.14 | 0, 0.00 |
| 269.4 | A | 95, 19.07 | 0, 0.00 |
| 278.6 | A | 96, 19.91 | 0, 0.00 |
| 290.3 | A | 97, 20.82 | 0, 0.00 |
| 301.7 | A | 96, 21.42 | 0, 0.00 |
| 317.2 | A | 95, 22.46 | 0, 0.00 |

For a small change of mass, or a mode that the element dominates, and unless the mode mixes with a near one of its own symmetry, a shift is close to ω[√(1 − s(1 − m/m′)) − 1], where m and m′ are the two masses and s is the element's share of the kinetic energy. That is exact for a diatomic molecule, and for any mode to first order in the change of mass. For the mode at 317 cm⁻¹ (A) with ⁶Li that is 317.2 × [√(1 − 0.953 × -0.1538) − 1] = 22.44 cm⁻¹, against 22.46 from the whole matrix. The shifts are harmonic, and leave out the change of volume and the disorder of a mixture of isotopes.

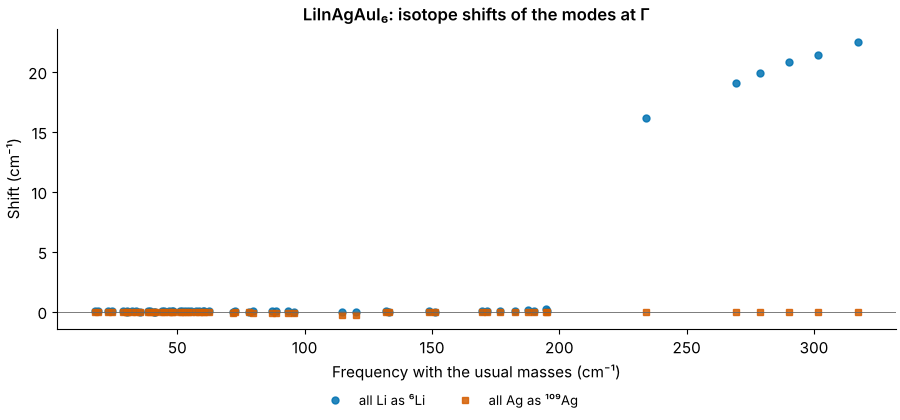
How far each real mode at Γ of ordering F1-1 (P1) moves when all atoms of one element are given another isotope's mass.

## Ordering S9 (P1)

It stands for 29% of the polymorph at 300 K. Its modes are its own, so what follows isn't averaged with other orderings.

The modes are from r²SCAN+rVV10, in our DFT code.

Changing an isotope changes the masses and leaves the force constants alone, so the shifts show which atoms each line belongs to. The dynamical matrix was built again from the force constants that were calculated for the vibrations at Γ, with each of the elements below in turn given another mass, and modes were paired by the overlap of their eigenvectors. A star marks a pair whose squared overlap is under 0.7, where the new mass mixes neighbouring modes and the shift means little. The masses are physical constants.

| Element | Usual mass (amu) | Substituted mass (amu) |
| --- | --- | --- |
| Li | 6.940 | 6.015 |
| Ag | 107.868 | 108.905 |

| cm⁻¹ | Symmetry | Li's share (%), and shift with ⁶Li (cm⁻¹) | Ag's share (%), and shift with ¹⁰⁹Ag (cm⁻¹) |
| --- | --- | --- | --- |
| 16.4 | A | 1, 0.01 | 9, -0.01 |
| 19.1 | A | 0, 0.01 | 9, -0.01 |
| 21.9 | A | 0, 0.00 | 12, -0.01 |
| 23.4 | A | 1, 0.01 | 18, -0.02 |
| 28.1 | A | 0, 0.00 | 10, -0.01 |
| 29.2 | A | 0, 0.00 | 6, -0.01 |
| 29.9 | A | 1, 0.01 | 9, -0.01 |
| 31.5 | A | 0, 0.01 | 21, -0.03 |
| 32.6 | A | 1, 0.02 | 7, -0.01 |
| 34.2 | A | 1, 0.03 | 4, -0.01 |
| 36.9 | A | 1, 0.01 | 30, -0.05 |
| 37.7 | A | 0, 0.00 | 11, -0.02 |
| 38.8 | A | 0, 0.01 | 9, -0.02 |
| 40.1 | A | 0, 0.00 | 3, -0.01 |
| 42.8 | A | 1, 0.02 | 14, -0.03 |
| 44.4 | A | 0, 0.01 | 20, -0.04 |
| 46.3 | A | 0, 0.01 | 12, -0.03 |
| 47.3 | A | 1, 0.03 | 9, -0.02 |
| 48.5 | A | 1, 0.03 | 11, -0.03 |
| 50.6 | A | 1, 0.02 | 4, -0.01 |
| 51.5 | A | 1, 0.03 | 7, -0.02 |
| 52.8 | A | 1, 0.04 | 4, -0.01 |
| 54.5 | A | 1, 0.02 | 5, -0.01 |
| 56.3 | A | 0, 0.02 | 2, -0.01 |
| 56.8 | A | 1, 0.02 | 14, -0.04 |
| 58.3 | A | 1, 0.04 | 4, -0.01 |
| 58.7 | A | 0, 0.02 | 4, -0.01 |
| 58.7 | A | 1, 0.04 | 1, 0.00 |
| 61.4 | A | 3, 0.12 | 2, -0.01 |
| 72.5 | A | 0, 0.00 | 16, -0.06 |
| 73.3 | A | 0, 0.00 | 10, -0.03 |
| 77.7 | A | 0, 0.00 | 8, -0.03 |
| 78.8 | A | 0, 0.01 | 41, -0.15 |
| 89.8 | A | 0, 0.01 | 22, -0.10 |
| 90.0 | A | 0, 0.01 | 28, -0.11 |
| 93.6 | A | 0, 0.01 | 30, -0.13 |
| 109.7 | A | 0, 0.01 | 47, -0.25 |
| 110.7 | A | 0, 0.00 | 41, -0.21 |
| 119.4 | A | 0, 0.00 | 47, -0.27 |
| 131.6 | A | 0, 0.01 | 0, 0.00 |
| 132.8 | A | 0, 0.00 | 0, 0.00 |
| 150.3 | A | 0, 0.02 | 6, -0.04 |
| 151.6 | A | 0, 0.01 | 3, -0.02 |
| 169.5 | A | 1, 0.07 | 0, 0.00 |
| 171.6 | A | 1, 0.08 | 0, 0.00 |
| 175.1 | A | 0, 0.05 | 0, 0.00 |
| 182.1 | A | 0, 0.01 | 0, 0.00 |
| 187.4 | A | 1, 0.16 | 0, 0.00 |
| 189.5 | A | 1, 0.07 | 0, 0.00 |
| 195.9 | A | 1, 0.07 | 1, -0.01 |
| 196.8 | A | 1, 0.17 | 1, -0.01 |
| 237.5 | A | 93, 16.45 | 0, 0.00 |
| 270.3 | A | 95, 19.15 | 0, 0.00 |
| 277.5 | A | 96, 19.80 | 0, 0.00 |
| 288.5 | A | 97, 20.71 | 0, 0.00 |
| 301.4 | A | 96, 21.41 | 0, 0.00 |
| 315.5 | A | 95, 22.30 | 0, 0.00 |

For a small change of mass, or a mode that the element dominates, and unless the mode mixes with a near one of its own symmetry, a shift is close to ω[√(1 − s(1 − m/m′)) − 1], where m and m′ are the two masses and s is the element's share of the kinetic energy. That is exact for a diatomic molecule, and for any mode to first order in the change of mass. For the mode at 315 cm⁻¹ (A) with ⁶Li that is 315.5 × [√(1 − 0.951 × -0.1538) − 1] = 22.28 cm⁻¹, against 22.30 from the whole matrix. The shifts are harmonic, and leave out the change of volume and the disorder of a mixture of isotopes.

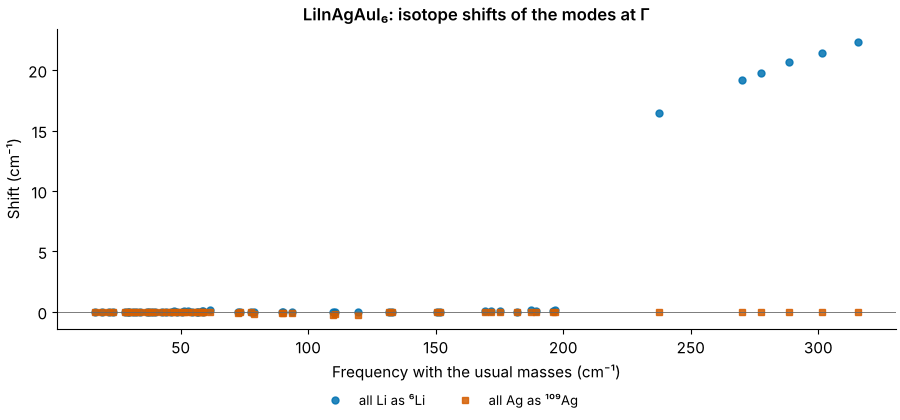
How far each real mode at Γ of ordering S9 (P1) moves when all atoms of one element are given another isotope's mass.
